# The orderings of TaVAu2O6 on framework F1

The nominal charges in TaVAu2O6 are Ta +5, V +5, Au +1 and O -2. This lists ways in which its elements can be arranged on one framework, each relaxed, atoms and cell together. These energies come from a learned interatomic potential, not from DFT, and are for static structures at zero pressure.

Framework F1 was taken from state S1. In its cell of 40 atoms, V and Ta share sites, which gives 70 arrangements. With the shared sites taken as alike it has space group P-1, and 4 symmetry operations map the cell on itself. Symmetry leaves 22 distinct ones, and all were relaxed.

The mean cell, in Å and degrees: a 7.806, b 7.828, c 9.664, α 106.8, β 68.1, γ 95.0
Its other atoms, in fractional coordinates:
Au 0.683 0.059 0.998
Au 0.446 0.309 0.987
Au 0.817 0.442 0.002
Au 0.054 0.191 0.013
Au 0.182 0.558 0.999
Au 0.946 0.809 0.987
Au 0.318 0.941 0.001
Au 0.554 0.691 0.013
O 0.551 0.234 0.751
O 0.444 0.897 0.770
O 0.500 0.000 0.500
O 0.750 0.749 0.500
O 0.849 0.099 0.505
O 0.652 0.401 0.495
O 0.949 0.266 0.249
O 0.709 0.501 0.241
O 0.792 0.999 0.759
O 0.651 0.612 0.781
O 0.056 0.603 0.231
O 0.849 0.888 0.219
O 0.051 0.735 0.751
O 0.943 0.398 0.770
O 0.000 0.500 0.500
O 0.250 0.250 0.500
O 0.349 0.598 0.505
O 0.150 0.901 0.496
O 0.448 0.766 0.249
O 0.209 0.001 0.241
O 0.291 0.499 0.760
O 0.152 0.112 0.780
O 0.558 0.103 0.229
O 0.348 0.388 0.219
The shared sites:
1 0.878 0.534 0.376
2 0.463 0.563 0.307
3 0.623 0.965 0.624
4 0.038 0.937 0.693
5 0.378 0.034 0.375
6 0.962 0.064 0.307
7 0.122 0.467 0.625
8 0.538 0.436 0.693

Each line gives the elements on the shared sites in that order, the space group before relaxing if it isn't P1, the number of arrangements that symmetry makes the same as this one, the relaxed volume in Å³/atom, and the energy in meV per atom above the lowest state of TaVAu2O6 that the search found. 

Ta Ta V V Ta Ta V V, ×2, 13.10, +76.1
V Ta Ta Ta Ta V V V, ×4, 13.12, +70.0
Ta V V Ta V Ta Ta V, P-1, ×2, 13.10, +69.0
V Ta V Ta V Ta V Ta, P-1, ×1, 12.94, +139.3
Ta Ta V Ta Ta V V V, ×4, 13.07, +72.5
Ta V Ta Ta Ta V V V, ×4, 13.17, +36.6
Ta V V Ta V Ta V Ta, ×4, 13.03, +101.4
Ta Ta Ta Ta V V V V, P-1, ×2, 13.09, +69.9
Ta V Ta V Ta V Ta V, P-1, ×1, 13.24, 0.0
Ta V Ta V Ta Ta V V, ×4, 13.18, +38.3
Ta V V Ta Ta Ta V V, ×4, 13.07, +72.9
Ta V Ta Ta V V V Ta, ×4, 13.12, +72.0
V V Ta Ta Ta Ta V V, P-1, ×2, 13.16, +72.3
Ta V V Ta Ta V Ta V, ×4, 13.18, +38.4
Ta Ta V Ta V Ta V V, ×4, 13.03, +103.0
Ta V Ta V V Ta V Ta, P-1, ×2, 13.12, +70.7
Ta Ta V Ta V V V Ta, ×4, 13.04, +102.4
V Ta V Ta Ta Ta V V, ×4, 13.04, +106.3
Ta V Ta Ta V V Ta V, ×4, 13.16, +37.9
V V Ta Ta Ta V V Ta, ×4, 13.13, +70.6
Ta V Ta Ta V Ta V V, ×4, 13.11, +70.6
Ta V V Ta Ta V V Ta, ×2, 13.08, +69.7

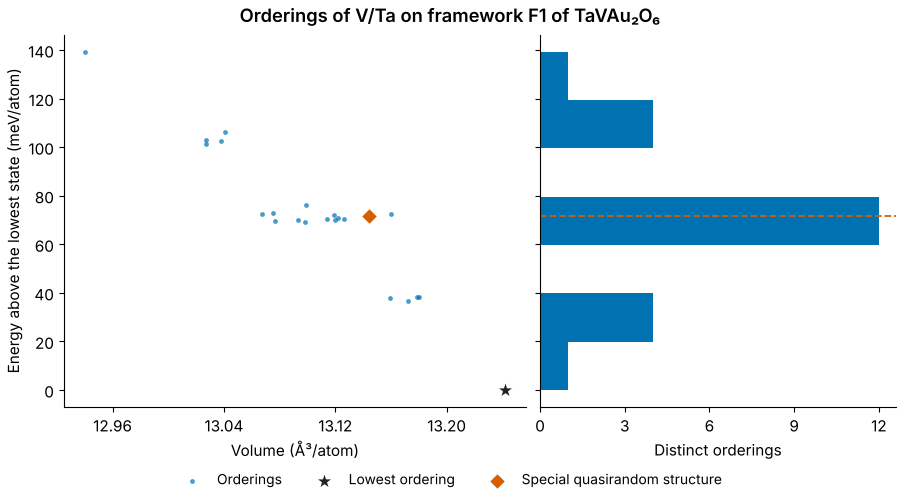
The 22 distinct orderings of V/Ta in the 40-atom cell of framework F1 lie from 0.0 to +139.3 meV/atom once relaxed. The special quasirandom structure lies at +71.7. The mean over all arrangements is +71.0.
